# Biaxial stretch: Y2Ta2Po, polymorph S1

Y2Ta2Po is treated as an alloy, with no charges.

## Biaxial stretch of Y2Ta2Po, polymorph S1

The elastic constants hold for small strains. These calculations go further, to see what it would cost to hold the crystal to a larger substrate.

### The set-up

The settings and the unstrained structure are those of the elastic constants: VASP with plane waves up to 600 eV and r²SCAN+rVV10, in a cell of 10 atoms with a 14×10×6 k-mesh. In this calculation the cell at rest has no gap, so every cell's levels are filled by linear tetrahedra, whether or not its distortion opens one. There is no spin polarisation or spin–orbit coupling. Normal stresses first have the finite basis's offset taken off, which the strained cells put at 0.103 GPa, with tension positive, times the unstrained volume over the cell's own. The unstrained cell keeps a stress of -0.001 -0.006 -0.001 0.000 0.000 0.000 GPa, with tension positive and in the order xx, yy, zz, yz, xz, xy. All pressures, stresses and energies here are counted from the unstrained cell's. A relaxation starts from a guess in the open learned potential PET-MAD, as far as that stays near the start, and DFT takes it to forces under 10 meV/Å, or 20 after eight points. One that doesn't get there may end by repeating its best geometry. For each point the listings have VASP's last cycle, its energy in eV and its stress, and then the largest force. The stress is in kbar, in the order xx, yy, zz, xy, yz, zx, and is positive in compression, so a tenth of the mean of the first three is a pressure in GPa. The unstrained cell's last point was:

```
DAV:   5    -0.403992436576E+03   -0.35008E-07   -0.19176E-07 21636   0.688E-03
   1 F= -.40399244E+03 E0= -.40399244E+03  d E =0.000000E+00
  in kB      -1.02238    -0.97382    -1.01849     0.00000     0.00000     0.00000
```

### As a strained film

The (0 1 0) planes are the lattice's most widely spaced, with the normal (0.00, 1.00, 0.00), and are the one orientation tried for a film. That plane is stretched equally in all directions, as a substrate would hold it, with a positive misfit for a stretch, while the atoms, the thickness and the tilt of the cell's third axis relax. The cell is bulk crystal, with no surface or interface.

At a misfit of +1.5% the points were:

```
point 1
DAV:  17    -0.403932343344E+03    0.24575E-07   -0.41227E-07 27632   0.656E-03
   1 F= -.40393234E+03 E0= -.40393234E+03  d E =0.000000E+00
  in kB     -21.95099    -0.41025   -27.34397    -0.00000    -0.00000     0.00000
  largest force 33.1 meV/Å
point 2
DAV:   9    -0.403932605003E+03    0.44813E-06   -0.44128E-07 24288   0.626E-03
   1 F= -.40393261E+03 E0= -.40393261E+03  d E =0.000000E+00
  in kB     -21.78544    -0.96983   -27.50850    -0.00000     0.00000     0.00000
  largest force 5.6 meV/Å
```

The last point's cell, positions and forces are:

```
  volume of cell :      268.32
      direct lattice vectors                 reciprocal lattice vectors
     4.269254500  0.000000010  0.000000000     0.234232932  0.048599434 -0.000000000
     0.000000000  0.000000000  6.108970200    -0.000000000  0.000000000  0.163693711
     2.134627275-10.288185692  0.000000000     0.000000000 -0.097198868  0.000000000

 POSITION                                       TOTAL-FORCE (eV/Angst)
 -----------------------------------------------------------------------------------
      2.13463     -8.03905      4.58173         0.000000     -0.002281     -0.000000
      4.26925     -2.24914      1.52724        -0.000000      0.002281     -0.000000
      4.26925     -7.06134      1.52724        -0.000000      0.003368      0.000000
      2.13463     -3.22685      4.58173         0.000000     -0.003368     -0.000000
      2.13463      0.00000      3.05449         0.000000      0.000000      0.000000
      2.13463      0.00000      0.00000         0.000000     -0.000000      0.000000
      4.26925     -0.81397      4.58173        -0.000000      0.005608     -0.000000
      2.13463     -9.47422      1.52724         0.000000     -0.005608     -0.000000
      2.13463     -4.54171      1.52724         0.000000     -0.000259     -0.000000
      4.26925     -5.74647      4.58173        -0.000000      0.000259     -0.000000
 -----------------------------------------------------------------------------------
    total drift:                                0.000000      0.000000      0.000000
```

At a misfit of +3.0% the points were:

```
point 1
DAV:  18    -0.403762323594E+03    0.36372E-06   -0.17251E-06 35576   0.635E-03
   1 F= -.40376232E+03 E0= -.40376232E+03  d E =0.000000E+00
  in kB     -40.43537     0.31369   -49.48301     0.00000     0.00000     0.00000
  largest force 34.2 meV/Å
point 2
DAV:  10    -0.403762882590E+03    0.46615E-06   -0.49315E-07 24016   0.596E-03
   1 F= -.40376288E+03 E0= -.40376288E+03  d E =0.000000E+00
  in kB     -40.76026    -0.92819   -49.94275     0.00000     0.00000     0.00000
  largest force 5.4 meV/Å
```

The last point's cell, positions and forces are:

```
  volume of cell :      272.69
      direct lattice vectors                 reciprocal lattice vectors
     4.332347000  0.000000000  0.000000000     0.230821769  0.049244609 -0.000000000
     0.000000000  0.000000000  6.199250600    -0.000000000  0.000000000  0.161309820
     2.166173500-10.153395699  0.000000000     0.000000000 -0.098489218  0.000000000

 POSITION                                       TOTAL-FORCE (eV/Angst)
 -----------------------------------------------------------------------------------
      2.16617     -7.91325      4.64944        -0.000000     -0.002362      0.000000
      4.33235     -2.24015      1.54981        -0.000000      0.002362      0.000000
      4.33235     -6.97954      1.54981        -0.000000      0.003625     -0.000000
      2.16617     -3.17385      4.64944        -0.000000     -0.003625     -0.000000
      2.16617      0.00000      3.09963        -0.000000     -0.000000     -0.000000
      2.16617      0.00000      0.00000        -0.000000     -0.000000     -0.000000
      4.33235     -0.78417      4.64944         0.000000      0.005373      0.000000
      2.16617     -9.36923      1.54981        -0.000000     -0.005373      0.000000
      2.16617     -4.50174      1.54981         0.000000      0.002365      0.000000
      4.33235     -5.65166      4.64944         0.000000     -0.002365      0.000000
 -----------------------------------------------------------------------------------
    total drift:                                0.000000      0.000000      0.000000
```

The stress that the unstrained cell keeps does work on any strain, which would favour one sign. So the strain energy is the energy less V₀ σ₀:ε, where ε is the whole strain of the relaxed cell. Together, the points are:

| misfit (%) | energy (meV/atom) | strain energy (meV/atom) | from the elastic tensor (meV/atom) | mean tension in the plane (GPa) | strain along the normal (%) | space group |
| --- | --- | --- | --- | --- | --- | --- |
| 0.0 | 0.00 | 0.00 | 0.00 | 0.000 | 0.00 | Cmcm |
| 1.5 | 5.98 | 5.98 | 6.11 | 2.364 | -1.31 | Cmcm |
| 3.0 | 22.96 | 22.94 | 24.42 | 4.436 | -2.60 | Cmcm |

The elastic tensor gives this plane a biaxial modulus M of 164.7 GPa, an energy of M e² per volume, and a strain along the normal of -0.90 e. The strain energies depart from that as the response stops being linear.

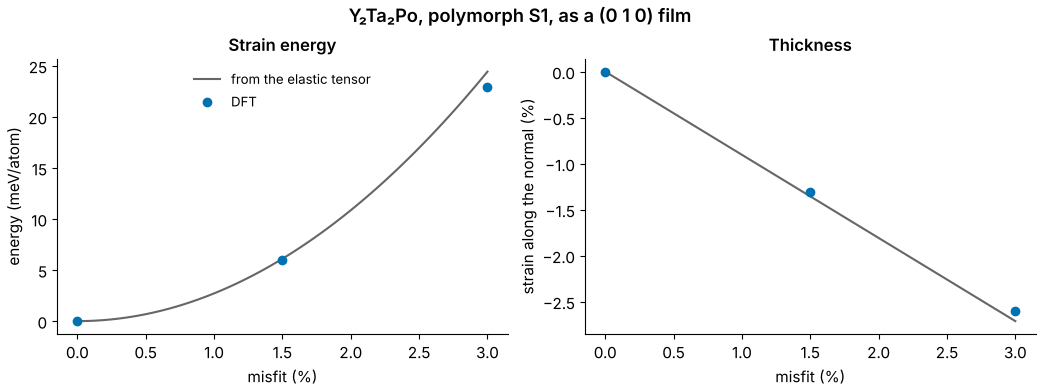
The strain energy of polymorph S1 when its (0 1 0) plane is stretched equally in all directions (left), and its strain along the normal (right). The grey lines are what the elastic tensor predicts.

### How far to trust it

These runs follow this polymorph alone, in its own cell and symmetry, so they would miss most transitions.
